# Charges and bonding: Na5SbO, polymorph S1

The nominal charges in Na5SbO are Na +1, Sb -3 and O -2.

It is one ordered structure, in space group Pnma.

Bader's analysis divides space at the surfaces across which the electron density has no gradient, so that each nucleus has a basin. The basins were found in the density of all electrons, rebuilt from the projector-augmented waves, with the weights of Yu and Trinkle in critic2. The smooth valence density was then added up in them, since a grid can't resolve the cusps at the nuclei.

The cell has 28 atoms, and these vectors in Å, which fix the axes x, y and z and all fractional coordinates: a₁ = (5.9215, 0.0000, 0.0000); a₂ = (0.0000, 6.3135, 0.0000); a₃ = (0.0000, 0.0000, 15.8937). The density is that of r²SCAN+rVV10 in VASP at 600 eV, on a 4×4×2 mesh of k-points, and is tabulated on a grid of 100×108×270 points.

```
       N       E                     dE             d eps       ncg     rms          rms(c)
DAV:   1    -0.216037307712E+03   -0.21604E+03   -0.60411E+00  7992   0.141E+01    0.254E+00
DAV:   2    -0.215780444707E+03    0.25686E+00   -0.68898E-01  9144   0.990E+00    0.878E-01
DAV:   3    -0.215781652121E+03   -0.12074E-02   -0.32487E-01  9672   0.251E+00    0.846E-01
DAV:   4    -0.215787930191E+03   -0.62781E-02   -0.12970E-01  8640   0.200E+00    0.659E-01
DAV:   5    -0.215768831599E+03    0.19099E-01   -0.32835E-02  8264   0.111E+00    0.292E-01
DAV:   6    -0.215768846299E+03   -0.14700E-04   -0.29235E-02  8520   0.592E-01    0.198E-01
DAV:   7    -0.215767677039E+03    0.11693E-02   -0.37096E-03  8600   0.386E-01    0.500E-02
DAV:   8    -0.215767563348E+03    0.11369E-03   -0.65193E-04  6016   0.139E-01    0.907E-03
DAV:   9    -0.215767473320E+03    0.90028E-04   -0.50691E-05  4776   0.641E-02    0.121E-02
DAV:  10    -0.215767459706E+03    0.13615E-04   -0.50499E-06  3408   0.527E-02    0.259E-03
DAV:  11    -0.215767448832E+03    0.10874E-04   -0.40347E-06  3336   0.435E-02    0.153E-03
DAV:  12    -0.215767443272E+03    0.55601E-05   -0.34063E-06  3264   0.398E-02
   1 F= -.21576744E+03 E0= -.21576744E+03  d E =-.473305E-22
```

This is critic2's table, with the atoms in order of atomic number. Volumes are in bohr³, each of 0.14818 Å³. The last column has the valence electrons in each basin, and the columns cp, ncp and mult, which label the sites, aren't used. Nor are Pop and Lap, the sums of the whole density and its Laplacian, which the cusps spoil.

```
* Integrated atomic properties
# Integrable properties 1 to 4
# Id   cp   ncp   Name  Z   mult     Volume            Pop             Lap          electrons
  1    1    1      O    8   --   1.55770326E+02  9.62627924E+00 -4.87379074E-02  7.63010489E+00
  2    2    1      O    8   --   1.55770326E+02  9.62627924E+00 -4.87379074E-02  7.63010489E+00
  3    3    1      O    8   --   1.55770326E+02  9.62627924E+00 -4.87379074E-02  7.63010489E+00
  4    4    1      O    8   --   1.55770326E+02  9.62627924E+00 -4.87379075E-02  7.63010489E+00
  5    5    2      Na   11  --   6.88846104E+01  1.02587978E+01  2.87992734E-03  6.21006725E+00
  6    6    2      Na   11  --   6.88846104E+01  1.02587978E+01  2.87992734E-03  6.21006725E+00
  7    7    2      Na   11  --   6.88846104E+01  1.02587978E+01  2.87992733E-03  6.21006725E+00
  8    8    2      Na   11  --   6.88846104E+01  1.02587978E+01  2.87992734E-03  6.21006725E+00
  9    9    3      Na   11  --   7.36865112E+01  1.03364354E+01  4.31175784E-02  6.22356354E+00
  10   10   3      Na   11  --   7.36865112E+01  1.03364354E+01  4.31175785E-02  6.22356354E+00
  11   11   3      Na   11  --   7.36865112E+01  1.03364354E+01  4.31175784E-02  6.22356354E+00
  12   12   3      Na   11  --   7.36865112E+01  1.03364354E+01  4.31175784E-02  6.22356354E+00
  13   13   3      Na   11  --   7.36865112E+01  1.03364354E+01  4.31175784E-02  6.22356354E+00
  14   14   4      Na   11  --   7.57111140E+01  1.02264876E+01 -1.31568164E-01  6.21704068E+00
  15   15   4      Na   11  --   7.57111140E+01  1.02264876E+01 -1.31568164E-01  6.21704068E+00
  16   16   3      Na   11  --   7.36865112E+01  1.03364354E+01  4.31175784E-02  6.22356354E+00
  17   17   3      Na   11  --   7.36865112E+01  1.03364354E+01  4.31175784E-02  6.22356354E+00
  18   18   4      Na   11  --   7.57111140E+01  1.02264876E+01 -1.31568164E-01  6.21704068E+00
  19   19   4      Na   11  --   7.57111140E+01  1.02264876E+01 -1.31568164E-01  6.21704068E+00
  20   20   3      Na   11  --   7.36865112E+01  1.03364354E+01  4.31175784E-02  6.22356354E+00
  21   21   2      Na   11  --   6.88846104E+01  1.02587978E+01  2.87992734E-03  6.21006725E+00
  22   22   2      Na   11  --   6.88846104E+01  1.02587978E+01  2.87992734E-03  6.21006725E+00
  23   23   2      Na   11  --   6.88846104E+01  1.02587978E+01  2.87992734E-03  6.21006725E+00
  24   24   2      Na   11  --   6.88846104E+01  1.02587978E+01  2.87992734E-03  6.21006725E+00
  25   25   5      Sb   51  --   4.85818282E+02  5.17151735E+01  8.83110599E-02  1.72855902E+01
  26   26   5      Sb   51  --   4.85818282E+02  5.17151735E+01  8.83110598E-02  1.72855902E+01
  27   27   5      Sb   51  --   4.85818282E+02  5.17151735E+01  8.83110599E-02  1.72855902E+01
  28   28   5      Sb   51  --   4.85818282E+02  5.17151735E+01  8.83110600E-02  1.72855902E+01
------------------------------------------------------------------------------------------------
  Sum                            4.00976786E+03  4.51033627E+02 -1.34248862E-11  2.23999990E+02
```

critic2 took 6.5 s, reading the grids included, with 16 threads (AMD EPYC).

The basins hold 224.000 of the cell's 224 valence electrons, and fill 594.19 of its 594.19 Å³. An atom's charge is the valence count that the calculation gives it, less the electrons N in its basin. Its radius is that of a sphere of the basin's volume.

| Site | Atoms | Fractional position | Valence | N | Charge (e) | Volume (Å³) | Radius (Å) |
| --- | --- | --- | --- | --- | --- | --- | --- |
| Na1 | 8 | 0.017 0.473 0.756 | 7 | 6.210 | +0.790 | 10.21 | 1.35 |
| Na2 | 8 | 0.189 0.993 0.077 | 7 | 6.224 | +0.776 | 10.92 | 1.38 |
| Na3 | 4 | 0.407 0.250 0.906 | 7 | 6.217 | +0.783 | 11.22 | 1.39 |
| Sb | 4 | 0.215 0.250 0.401 | 15 | 17.286 | -2.286 | 71.99 | 2.58 |
| O | 4 | 0.245 0.250 0.680 | 6 | 7.630 | -1.630 | 23.08 | 1.77 |

For an error bar the charges were found again in r²SCAN with lighter settings: 500 eV, a 2×2×1 mesh, a grid of 90×90×240 points and no rVV10.

```
* Integrated atomic properties
# Integrable properties 1 to 4
# Id   cp   ncp   Name  Z   mult     Volume            Pop             Lap          electrons
  1    1    1      O    8   --   1.55307861E+02  9.60767838E+00  8.52316726E-02  7.62543812E+00
  2    2    1      O    8   --   1.55307861E+02  9.60767838E+00  8.52316726E-02  7.62543812E+00
  3    3    1      O    8   --   1.55307861E+02  9.60767838E+00  8.52316726E-02  7.62543812E+00
  4    4    1      O    8   --   1.55307861E+02  9.60767838E+00  8.52316726E-02  7.62543812E+00
  5    5    2      Na   11  --   6.89882983E+01  1.00282426E+01  3.96293964E-03  6.20894769E+00
  6    6    2      Na   11  --   6.89882983E+01  1.00282426E+01  3.96293964E-03  6.20894769E+00
  7    7    2      Na   11  --   6.89882983E+01  1.00282426E+01  3.96293964E-03  6.20894769E+00
  8    8    2      Na   11  --   6.89882983E+01  1.00282426E+01  3.96293964E-03  6.20894769E+00
  9    9    3      Na   11  --   7.35488351E+01  1.01090571E+01 -1.07272152E-02  6.21835219E+00
  10   10   3      Na   11  --   7.35488351E+01  1.01090571E+01 -1.07272152E-02  6.21835219E+00
  11   11   3      Na   11  --   7.35488351E+01  1.01090571E+01 -1.07272152E-02  6.21835219E+00
  12   12   3      Na   11  --   7.35488351E+01  1.01090571E+01 -1.07272152E-02  6.21835219E+00
  13   13   3      Na   11  --   7.35488351E+01  1.01090571E+01 -1.07272152E-02  6.21835219E+00
  14   14   4      Na   11  --   7.49275344E+01  1.00238230E+01 -1.80901218E-02  6.21002072E+00
  15   15   4      Na   11  --   7.49275344E+01  1.00238230E+01 -1.80901218E-02  6.21002072E+00
  16   16   3      Na   11  --   7.35488351E+01  1.01090571E+01 -1.07272151E-02  6.21835219E+00
  17   17   3      Na   11  --   7.35488351E+01  1.01090571E+01 -1.07272152E-02  6.21835219E+00
  18   18   4      Na   11  --   7.49275344E+01  1.00238230E+01 -1.80901218E-02  6.21002072E+00
  19   19   4      Na   11  --   7.49275344E+01  1.00238230E+01 -1.80901218E-02  6.21002072E+00
  20   20   3      Na   11  --   7.35488351E+01  1.01090571E+01 -1.07272153E-02  6.21835219E+00
  21   21   2      Na   11  --   6.89882983E+01  1.00282426E+01  3.96293964E-03  6.20894769E+00
  22   22   2      Na   11  --   6.89882983E+01  1.00282426E+01  3.96293964E-03  6.20894769E+00
  23   23   2      Na   11  --   6.89882983E+01  1.00282426E+01  3.96293964E-03  6.20894769E+00
  24   24   2      Na   11  --   6.89882983E+01  1.00282426E+01  3.96293964E-03  6.20894769E+00
  25   25   5      Sb   51  --   4.87132303E+02  5.12450230E+01 -5.36129997E-02  1.73099414E+01
  26   26   5      Sb   51  --   4.87132303E+02  5.12450230E+01 -5.36129997E-02  1.73099414E+01
  27   27   5      Sb   51  --   4.87132303E+02  5.12450230E+01 -5.36129996E-02  1.73099414E+01
  28   28   5      Sb   51  --   4.87132303E+02  5.12450230E+01 -5.36129996E-02  1.73099414E+01
------------------------------------------------------------------------------------------------
  Sum                            4.00976786E+03  4.44604495E+02 -3.80608045E-12  2.24000000E+02
```

critic2 took 5.6 s, reading the grids included, with 16 threads (Intel(R) Xeon(R) Processor).

Then they were found with those settings in the hybrid HSE06.

```
       N       E                     dE             d eps       ncg     rms          rms(c)
DAV:   1    -0.979594813267E+02   -0.97959E+02   -0.23527E+00  1560   0.819E+00    0.578E-01
DAV:   2    -0.979928634193E+02   -0.33382E-01   -0.27628E-01  1890   0.305E+00    0.497E-01
DAV:   3    -0.979909891554E+02    0.18743E-02   -0.67906E-03  1290   0.571E-01    0.358E-01
DAV:   4    -0.979891342462E+02    0.18549E-02   -0.14290E-03  1020   0.355E-01    0.258E-01
DAV:   5    -0.979883959016E+02    0.73834E-03   -0.12637E-03   945   0.416E-01    0.189E-01
DAV:   6    -0.979881328799E+02    0.26302E-03   -0.62809E-04   705   0.388E-01    0.140E-01
DAV:   7    -0.979880208361E+02    0.11204E-03   -0.40908E-04   630   0.451E-01    0.105E-01
DAV:   8    -0.979879811152E+02    0.39721E-04   -0.40925E-04   630   0.357E-01    0.774E-02
DAV:   9    -0.979879750688E+02    0.60464E-05   -0.31679E-04   630   0.408E-01    0.570E-02
DAV:  10    -0.979879835824E+02   -0.85136E-05   -0.28145E-04   675   0.325E-01    0.422E-02
DAV:  11    -0.979879971294E+02   -0.13547E-04   -0.21267E-04   585   0.329E-01    0.311E-02
DAV:  12    -0.979880110969E+02   -0.13968E-04   -0.17979E-04   585   0.256E-01    0.229E-02
DAV:  13    -0.979880231827E+02   -0.12086E-04   -0.12926E-04   540   0.264E-01    0.175E-02
DAV:  14    -0.979880344541E+02   -0.11271E-04   -0.11621E-04   585   0.190E-01
   1 F= -.97988034E+02 E0= -.97988034E+02  d E =-.154130E-23
```

```
* Integrated atomic properties
# Integrable properties 1 to 4
# Id   cp   ncp   Name  Z   mult     Volume            Pop             Lap          electrons
  1    1    1      O    8   --   1.54081718E+02  9.60489777E+00  8.74879422E-02  7.62251021E+00
  2    2    1      O    8   --   1.54081354E+02  9.60489610E+00  8.74874694E-02  7.62251066E+00
  3    3    1      O    8   --   1.54082033E+02  9.60490374E+00  8.74877784E-02  7.62251280E+00
  4    4    1      O    8   --   1.54082077E+02  9.60489792E+00  8.74530508E-02  7.62251283E+00
  5    5    2      Na   11  --   6.93213919E+01  1.00340649E+01  4.11152827E-03  6.21458522E+00
  6    6    2      Na   11  --   6.93215181E+01  1.00340657E+01  4.11127243E-03  6.21458644E+00
  7    7    2      Na   11  --   6.93215715E+01  1.00340611E+01  4.11144511E-03  6.21458438E+00
  8    8    2      Na   11  --   6.93216908E+01  1.00340679E+01  4.11115068E-03  6.21458951E+00
  9    9    3      Na   11  --   7.39863881E+01  1.01178126E+01 -1.51246117E-02  6.22687656E+00
  10   10   3      Na   11  --   7.39865868E+01  1.01178093E+01 -1.51613869E-02  6.22687748E+00
  11   11   3      Na   11  --   7.39862478E+01  1.01177989E+01 -1.51418076E-02  6.22686978E+00
  12   12   3      Na   11  --   7.39868172E+01  1.01178014E+01 -1.51614901E-02  6.22687364E+00
  13   13   3      Na   11  --   7.39870293E+01  1.01178079E+01 -1.51580112E-02  6.22687488E+00
  14   14   4      Na   11  --   7.52404285E+01  1.00313957E+01 -2.08675354E-02  6.21741656E+00
  15   15   4      Na   11  --   7.52409208E+01  1.00314018E+01 -2.08402384E-02  6.21741801E+00
  16   16   3      Na   11  --   7.39866091E+01  1.01178141E+01 -1.51196807E-02  6.22687782E+00
  17   17   3      Na   11  --   7.39869974E+01  1.01178152E+01 -1.51608376E-02  6.22687836E+00
  18   18   4      Na   11  --   7.52403116E+01  1.00313974E+01 -2.08467235E-02  6.21741560E+00
  19   19   4      Na   11  --   7.52406434E+01  1.00314030E+01 -2.08810622E-02  6.21741844E+00
  20   20   3      Na   11  --   7.39862997E+01  1.01178028E+01 -1.51448924E-02  6.22687099E+00
  21   21   2      Na   11  --   6.93215627E+01  1.00340686E+01  4.11270294E-03  6.21458748E+00
  22   22   2      Na   11  --   6.93215785E+01  1.00340671E+01  4.11181597E-03  6.21458906E+00
  23   23   2      Na   11  --   6.93217510E+01  1.00340672E+01  4.11036987E-03  6.21458809E+00
  24   24   2      Na   11  --   6.93213501E+01  1.00340657E+01  4.11046315E-03  6.21458870E+00
  25   25   5      Sb   51  --   4.86503139E+02  5.12111319E+01 -4.43875890E-02  1.72771398E+01
  26   26   5      Sb   51  --   4.86502552E+02  5.12111668E+01 -4.46470470E-02  1.72771391E+01
  27   27   5      Sb   51  --   4.86502972E+02  5.12111903E+01 -4.45533473E-02  1.72771506E+01
  28   28   5      Sb   51  --   4.86504319E+02  5.12111682E+01 -4.46107281E-02  1.72771569E+01
------------------------------------------------------------------------------------------------
  Sum                            4.00976786E+03  4.44604841E+02  5.94219118E-12  2.24000000E+02
```

The error bar is the root of the sum of the squares of the two changes in each element's mean. It covers the settings and the choice between these two functionals, and not the choice of how to divide space.

| Element | First run (e) | Lighter settings (e) | HSE06 (e) | ± |
| --- | --- | --- | --- | --- |
| Na | +0.783 | +0.787 | +0.780 | 0.008 |
| Sb | -2.286 | -2.310 | -2.277 | 0.041 |
| O | -1.630 | -1.625 | -1.622 | 0.006 |

Hirshfeld's rule divides space otherwise. It shares the density at each point among the atoms in proportion to their free, neutral densities, and usually gives smaller charges. Here it was applied to the smooth valence density of the first run.

```
* Integrated atomic properties
# Integrable properties 1 to 4
# Id   cp   ncp   Name  Z   mult     Volume            Pop             Lap          electrons
  1    1    1      O    8   --   7.30398465E+01  8.59698501E+00 -2.14914782E+00  6.60411667E+00
  2    2    1      O    8   --   7.30398465E+01  8.59698501E+00 -2.14914782E+00  6.60411667E+00
  3    3    1      O    8   --   7.30398465E+01  8.59698501E+00 -2.14914782E+00  6.60411667E+00
  4    4    1      O    8   --   7.30398465E+01  8.59698501E+00 -2.14914782E+00  6.60411667E+00
  5    5    2      Na   11  --   1.30891681E+02  1.08560081E+01  8.03733069E-01  6.80410843E+00
  6    6    2      Na   11  --   1.30891681E+02  1.08560081E+01  8.03733069E-01  6.80410843E+00
  7    7    2      Na   11  --   1.30891681E+02  1.08560081E+01  8.03733069E-01  6.80410843E+00
  8    8    2      Na   11  --   1.30891681E+02  1.08560081E+01  8.03733069E-01  6.80410843E+00
  9    9    3      Na   11  --   1.39904350E+02  1.09371802E+01  5.99549317E-01  6.82078340E+00
  10   10   3      Na   11  --   1.39904350E+02  1.09371802E+01  5.99549317E-01  6.82078340E+00
  11   11   3      Na   11  --   1.39904350E+02  1.09371802E+01  5.99549317E-01  6.82078340E+00
  12   12   3      Na   11  --   1.39904350E+02  1.09371802E+01  5.99549317E-01  6.82078340E+00
  13   13   3      Na   11  --   1.39904350E+02  1.09371802E+01  5.99549317E-01  6.82078340E+00
  14   14   4      Na   11  --   1.36464281E+02  1.08102969E+01  6.10228847E-01  6.79752215E+00
  15   15   4      Na   11  --   1.36464281E+02  1.08102969E+01  6.10228847E-01  6.79752215E+00
  16   16   3      Na   11  --   1.39904350E+02  1.09371802E+01  5.99549317E-01  6.82078340E+00
  17   17   3      Na   11  --   1.39904350E+02  1.09371802E+01  5.99549317E-01  6.82078340E+00
  18   18   4      Na   11  --   1.36464281E+02  1.08102969E+01  6.10228847E-01  6.79752215E+00
  19   19   4      Na   11  --   1.36464281E+02  1.08102969E+01  6.10228847E-01  6.79752215E+00
  20   20   3      Na   11  --   1.39904350E+02  1.09371802E+01  5.99549317E-01  6.82078340E+00
  21   21   2      Na   11  --   1.30891681E+02  1.08560081E+01  8.03733069E-01  6.80410843E+00
  22   22   2      Na   11  --   1.30891681E+02  1.08560081E+01  8.03733069E-01  6.80410843E+00
  23   23   2      Na   11  --   1.30891681E+02  1.08560081E+01  8.03733069E-01  6.80410843E+00
  24   24   2      Na   11  --   1.30891681E+02  1.08560081E+01  8.03733069E-01  6.80410843E+00
  25   25   5      Sb   51  --   2.51345776E+02  4.97647483E+01 -1.26764580E+00  1.53485749E+01
  26   26   5      Sb   51  --   2.51345776E+02  4.97647483E+01 -1.26764580E+00  1.53485749E+01
  27   27   5      Sb   51  --   2.51345776E+02  4.97647483E+01 -1.26764580E+00  1.53485749E+01
  28   28   5      Sb   51  --   2.51345776E+02  4.97647483E+01 -1.26764580E+00  1.53485749E+01
------------------------------------------------------------------------------------------------
  Sum                            4.00976786E+03  4.51033627E+02  1.11691545E-10  2.23999990E+02
```

critic2 took 27.0 s, reading the grids included, with 16 threads (AMD EPYC).

| Element | Valence | Mean N | Hirshfeld charge (e) | Bader charge (e) |
| --- | --- | --- | --- | --- |
| Na | 7 | 6.809 | +0.191 | +0.783 |
| Sb | 15 | 15.349 | -0.349 | -2.286 |
| O | 6 | 6.604 | -0.604 | -1.630 |

The nominal charges are oxidation states that were assumed with the composition, and not calculated, so they need not be this structure's. Against them the mean Bader charges are Na +0.78 for +1 (78%), Sb -2.29 for -3 (76%) and O -1.63 for -2 (82%).

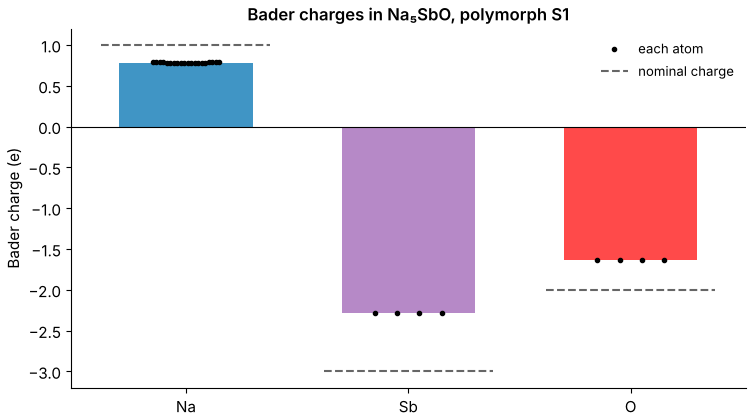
The Bader charge of each atom (dots) and each element's mean (bars), with the assumed nominal charges (dashed).

Neighbours are pairs with no third atom in the sphere that they span, and within 1.2 times either atom's nearest distance, with each distance scaled by the two covalent radii. A contact with under a fifth of the density of the densest one between the same elements is left out, as is one whose line dips twice. Along each pair's straight line the density of all electrons was interpolated, and its least value found. That lies close to the bond critical point of an unbent bond. It is low where closed shells touch, and higher where electrons are shared. Its place divides the distance into two radii.

| Pair | Distance (Å) | In the cell | Least density (e/Å³) | First radius (Å) | Second radius (Å) |
| --- | --- | --- | --- | --- | --- |
| Na2–O | 2.278 | 8 | 0.183 | 1.03 | 1.25 |
| Na1–O | 2.291 | 8 | 0.177 | 1.03 | 1.26 |
| Na1–O | 2.368 | 8 | 0.150 | 1.04 | 1.33 |
| Na3–O | 2.431 | 4 | 0.136 | 1.07 | 1.36 |
| Na3–Sb | 3.239 | 8 | 0.078 | 1.20 | 2.04 |
| Na2–Sb | 3.246 | 8 | 0.077 | 1.20 | 2.04 |
| Na2–Sb | 3.263 | 8 | 0.076 | 1.21 | 2.06 |
| Na1–Sb | 3.302 | 8 | 0.071 | 1.22 | 2.08 |
| Na1–Sb | 3.337 | 8 | 0.066 | 1.23 | 2.10 |
| Na2–Sb | 3.526 | 8 | 0.051 | 1.27 | 2.26 |
| Na3–Sb | 3.563 | 4 | 0.051 | 1.28 | 2.28 |
| Na1–Na1 | 2.819 | 4 | 0.045 | 1.41 | 1.41 |
| Na2–Na3 | 2.853 | 8 | 0.038 | 1.43 | 1.43 |
| Na1–Na2 | 2.922 | 8 | 0.040 | 1.46 | 1.46 |
| Na1–Na1 | 2.966 | 8 | 0.039 | 1.48 | 1.48 |
| Na1–Na3 | 3.010 | 8 | 0.038 | 1.50 | 1.50 |
| Na2–Na2 | 3.070 | 4 | 0.048 | 1.53 | 1.53 |
| Na2–Na2 | 3.243 | 4 | 0.026 | 1.62 | 1.62 |
| Na2–Na2 | 3.329 | 4 | 0.030 | 1.66 | 1.66 |
| Na2–Na3 | 3.414 | 8 | 0.026 | 1.71 | 1.71 |

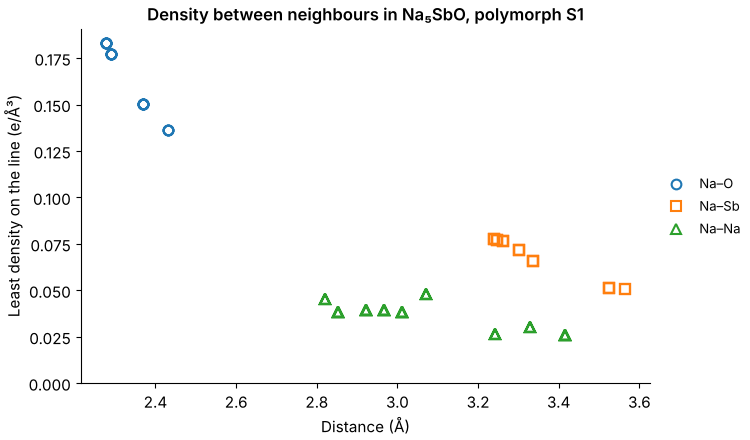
The least electron density on the straight line between each pair of neighbours, against their distance.

This is the density in e/Å³ along the densest contact of each pair of elements, against the share of the way from the first atom to the second.

| Share | Na–O, 2.28 Å | Na–Sb, 3.24 Å | Na–Na, 3.07 Å |
| --- | --- | --- | --- |
| 0.15 | 11.9 | 3.93 | 4.78 |
| 0.20 | 4.97 | 1.1 | 1.42 |
| 0.25 | 2.02 | 0.332 | 0.441 |
| 0.30 | 0.838 | 0.127 | 0.157 |
| 0.35 | 0.381 | 0.0799 | 0.0752 |
| 0.40 | 0.217 | 0.0828 | 0.0536 |
| 0.45 | 0.183 | 0.104 | 0.0487 |
| 0.50 | 0.22 | 0.14 | 0.0478 |
| 0.55 | 0.315 | 0.192 | 0.0487 |
| 0.60 | 0.484 | 0.27 | 0.0536 |
| 0.65 | 0.779 | 0.394 | 0.0752 |
| 0.70 | 1.3 | 0.637 | 0.157 |
| 0.75 | 2.17 | 1.33 | 0.441 |
| 0.80 | 3.59 | 3.97 | 1.42 |
| 0.85 | 5.56 | 13.8 | 4.78 |

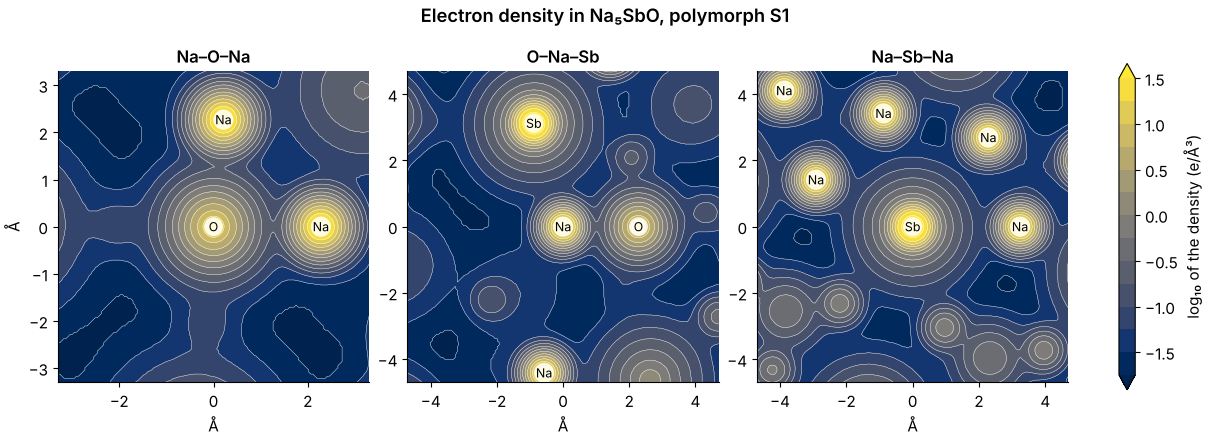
The density of all electrons in planes through Na–O–Na, O–Na–Sb and Na–Sb–Na, with contours a quarter of a decade apart. Atoms within 0.35 Å of a plane are labelled.

The electron localisation function, ELF, is near 1 where electrons pair, 0.5 in a uniform gas, and near 0 between closed shells. It was found from the smooth valence orbitals on a grid of 36×40×96 points, so it is only qualitative near a nucleus, and means nothing inside the cores. These are its values along the same lines.

| Share | Na–O | Na–Sb | Na–Na |
| --- | --- | --- | --- |
| 0.25 | 0.30 | 0.20 | 0.26 |
| 0.30 | 0.27 | 0.04 | 0.06 |
| 0.35 | 0.12 | 0.03 | 0.02 |
| 0.40 | 0.03 | 0.17 | 0.03 |
| 0.45 | 0.04 | 0.52 | 0.05 |
| 0.50 | 0.19 | 0.70 | 0.06 |
| 0.55 | 0.49 | 0.73 | 0.05 |
| 0.60 | 0.70 | 0.66 | 0.03 |
| 0.65 | 0.79 | 0.54 | 0.02 |
| 0.70 | 0.83 | 0.49 | 0.06 |
| 0.75 | 0.84 | 0.42 | 0.26 |

| Pair | Mean ELF where the density is least |
| --- | --- |
| Na–O | 0.04 |
| Na–Sb | 0.05 |
| Na–Na | 0.05 |

Its maxima above 0.6 that lie over 0.45 Å from every nucleus mark bonding pairs, lone pairs, or the closed outer shell of an anion or a cation. One this close to a heavy atom can lie inside its core. In a void with almost no density the function is unreliable. Those over 0.5 Å beyond the nearest atom's covalent radius aren't listed. This is the highest beside each site.

| Nearest site | ELF | Fractional position | Distance (Å) | Next nearest | Its distance (Å) |
| --- | --- | --- | --- | --- | --- |
| O | 0.84 | 0.306 0.175 0.677 | 0.60 | Na1 | 1.89 |
| Sb | 0.76 | 0.750 0.525 0.635 | 1.55 | Na3 | 2.08 |

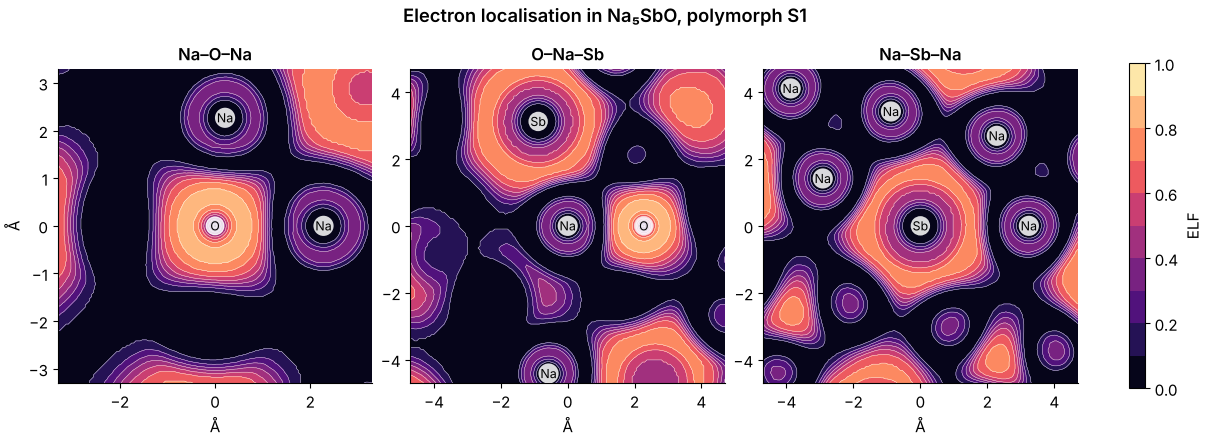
The electron localisation function of the valence electrons in planes through Na–O–Na, O–Na–Sb and Na–Sb–Na. Atoms within 0.35 Å of a plane are labelled, and values inside their cores mean nothing. Any specks or ragged edges where the density is low are numerical noise.

VASP averages an electron's electrostatic energy in the smooth density over a small sphere round each nucleus. Between atoms of one element, a lower energy tends to bind the core electrons more tightly. It isn't a core level, which also feels exchange and correlation, and the true shape of the atom's own shells inside its sphere. So calculated core levels can split by more or less. These are VASP's values in eV, with the atoms in order of atomic number.

```
 average (electrostatic) potential at core
       1-120.3835       2-120.3835       3-120.3835       4-120.3835       5 -52.0658
       6 -52.0658       7 -52.0658       8 -52.0658       9 -52.4907      10 -52.4907
      11 -52.4907      12 -52.4907      13 -52.4907      14 -52.8673      15 -52.8673
      16 -52.4907      17 -52.4907      18 -52.8673      19 -52.8673      20 -52.4907
      21 -52.0658      22 -52.0658      23 -52.0658      24 -52.0658      25 -88.9143
      26 -88.9143      27 -88.9143      28 -88.9143
```

| Site | Energy at the core (eV) | Below the element's mean (eV) | Madelung potential of the Bader charges (V) | Of the nominal charges (V) |
| --- | --- | --- | --- | --- |
| Na1 | -52.066 | -0.33 | -7.33 | -9.08 |
| Na2 | -52.491 | +0.09 | -6.46 | -8.28 |
| Na3 | -52.867 | +0.47 | -6.25 | -7.95 |
| Sb | -88.914 | 0.00 | +16.02 | +20.90 |
| O | -120.383 | 0.00 | +16.77 | +21.02 |

The Madelung potentials are Ewald sums over point charges at the other nuclei. A higher one binds electrons more tightly, but it leaves out the atom's own charge and the shapes of its neighbours, so it need not follow small shifts. Their energy, E = ½ Σ qV, is -6.46 eV per atom with the Bader charges and -10.53 with the nominal ones.
